# Adsorption of small molecules: Rb9Ca5Sn4H27, polymorph S10

The nominal charges in Rb9Ca5Sn4H27 are Rb +1, Ca +2, Sn +2 and H -1.

## Set-up

The slabs are cut from polymorph S10, as DFT relaxed it. Its indices are those of the surface energies.

The adsorption energy is E = E_both − E_slab − E_molecule, which is negative where the molecule binds. It bears on how the crystal takes to air, and on its use as a sensor or a catalyst.

The face is (001), on its best cut. It is the upper side of the (001) slab, whose other side differs and isn't searched. It is in a slab of 90 atoms whose surface cell is 11.90 by 9.16 Å at 107.6°, with one molecule in it. The sites are searched in PET-MAD, an open machine-learned potential trained on r²SCAN, with the D3 dispersion correction added. In each try the molecule is turned at random, lowered at a random place until it touches, and relaxed together with 20 of the slab's atoms. Those over 4 Å under the top are held. Water is also started split, as OH and H. A molecule counts as split if its own bonds have changed. After each try the molecule is taken away and the face relaxed again. If that lies over 0.05 eV under the clean face, the molecule has also set off a change of the face, and E_slab is the changed face's energy. A try doesn't count if it gains over 6 eV, if it only swaps an H with the slab, or if the molecule or a piece of it ends over 4.5 Å from the slab.

## The search

PET-MAD returned −297.5785 eV for the clean slab, and the following for the molecules alone.

| Molecule | Energy (eV) | Bonds (Å) |
| --- | --- | --- |
| H₂O | −15.3019 | O–H 0.96, O–H 0.96 |
| CO₂ | −24.7570 | C–O 1.16, C–O 1.16 |
| CO | −16.0395 | O–C 1.13 |
| NH₃ | −20.7768 | N–H 1.01, N–H 1.01, N–H 1.01 |

### H₂O

The contacts are the shortest distance from each of the molecule's elements to the slab, and name the molecule's atom first. The height is its mean above the face's outermost atom.

| Started | Ended | Energy (eV) | E_slab (eV) | Adsorption energy (eV) | Its bonds (Å) | Closest contacts (Å) | Height (Å) | Face's largest move (Å) | Counts |
| --- | --- | --- | --- | --- | --- | --- | --- | --- | --- |
| split | split | −313.8090 | −297.5785 | −0.929 | O–H 0.96 | H–H 0.75, O–Rb 2.64 | −0.50 | 2.49 | yes, though still falling |
| split | split | −313.6047 | −297.5785 | −0.724 | O–H 0.96 | H–H 0.76, O–Rb 2.68 | −2.02 | 2.70 | yes |
| whole | whole | −313.5231 | −297.5785 | −0.643 | O–H 0.98, O–H 0.98 | H–Sn 2.78, O–Rb 2.97 | −0.32 | 0.36 | yes |
| split | split | −313.5144 | −297.5785 | −0.634 | O–H 0.96 | H–H 0.76, O–Sn 2.15 | −1.93 | 1.68 | yes |
| split | split | −313.4589 | −297.5785 | −0.578 | O–H 0.96 | H–H 0.76, O–Sn 2.13 | −1.78 | 1.14 | yes |
| split | split | −313.4354 | −297.5785 | −0.555 | O–H 0.96 | H–Sn 1.76, O–Rb 2.63 | −0.82 | 1.27 | yes |
| split | split | −313.4305 | −297.5785 | −0.550 | O–H 0.96 | H–Sn 1.76, O–Rb 2.63 | −0.82 | 1.23 | yes |
| whole | whole | −313.3712 | −297.5785 | −0.491 | O–H 0.96, O–H 0.97 | H–H 1.87, O–H 2.73 | 1.19 | 0.23 | yes |
| whole | whole | −313.3574 | −297.5785 | −0.477 | O–H 0.96, O–H 0.97 | H–Sn 2.77, O–Rb 2.82 | 1.63 | 0.24 | yes |
| whole | whole | −313.3559 | −297.5785 | −0.475 | O–H 0.96, O–H 0.97 | H–Sn 2.81, O–Rb 2.82 | 1.75 | 0.22 | yes |
| whole | whole | −313.3556 | −297.5785 | −0.475 | O–H 0.96, O–H 0.97 | O–Rb 2.81, H–Sn 2.81 | 1.76 | 0.18 | yes |
| split | split | −313.3504 | −297.5785 | −0.470 | O–H 0.97 | O–H 0.97, H–H 1.53 | −0.46 | 1.85 | no: it only swapped an H with the slab |
| whole | whole | −313.3435 | −297.5785 | −0.463 | O–H 0.96, O–H 0.98 | H–Sn 2.67, O–Rb 2.86 | 0.98 | 0.27 | yes |
| whole | whole | −313.3306 | −297.5785 | −0.450 | O–H 0.96, O–H 0.98 | H–Sn 2.69, O–Rb 2.88 | 1.22 | 0.19 | yes |
| split | whole | −313.3285 | −297.5785 | −0.448 | O–H 0.96, O–H 0.97 | H–H 1.81, O–H 2.70 | 1.65 | 0.27 | yes |
| whole | whole | −313.3263 | −297.5785 | −0.446 | O–H 0.96, O–H 0.97 | O–Rb 2.88, H–Sn 2.95 | 1.80 | 0.15 | yes |
| whole | whole | −313.3245 | −297.5785 | −0.444 | O–H 0.96, O–H 0.97 | O–Rb 2.87, H–Sn 2.97 | 1.87 | 0.11 | yes |
| whole | whole | −313.3221 | −297.5785 | −0.442 | O–H 0.96, O–H 0.97 | H–H 1.75, O–H 2.64 | 1.43 | 0.18 | yes |
| whole | whole | −313.2935 | −297.5785 | −0.413 | O–H 0.96, O–H 0.97 | H–H 1.98, O–H 2.82 | 1.95 | 0.29 | yes |
| whole | whole | −313.2918 | −297.5785 | −0.411 | O–H 0.96, O–H 0.97 | O–Rb 2.84, H–Sn 2.91 | 2.21 | 0.30 | yes |
| whole | whole | −313.2824 | −297.5785 | −0.402 | O–H 0.96, O–H 0.97 | H–H 2.64, O–Rb 2.90 | 2.09 | 0.28 | yes |
| split | split | −313.2417 | −297.5785 | −0.361 | O–H 0.96 | H–H 0.75, O–Sn 2.13 | −0.61 | 2.77 | yes |
| whole | whole | −313.0828 | −297.5785 | −0.202 | O–H 0.96, O–H 0.97 | H–Sn 2.89, O–H 3.65 | 1.82 | 0.16 | yes |
| split | split | −312.9473 | −297.5785 | −0.067 | O–H 0.96 | H–Sn 1.74, O–Sn 2.40 | −0.62 | 1.18 | yes |
| split | split | −312.8140 | −297.5785 | 0.066 | O–H 0.97 | H–Sn 1.72, O–Rb 2.73 | −0.42 | 0.55 | yes |
| split | split | −312.5441 | −297.5785 | 0.336 | O–H 0.96 | H–Sn 1.76, O–Sn 2.16 | 0.40 | 1.41 | yes |
| split | split | −311.9353 | −297.5785 | 0.945 | O–H 0.96 | O–Sn 2.15, H–Rb 2.44 | −0.50 | 1.84 | yes |
| split | split | −311.8612 | −297.5785 | 1.019 | O–H 0.96 | H–Sn 1.74, O–Sn 2.30 | −0.35 | 1.73 | yes |

### CO₂

| Started | Ended | Energy (eV) | E_slab (eV) | Adsorption energy (eV) | Its bonds (Å) | Closest contacts (Å) | Height (Å) | Face's largest move (Å) | Counts |
| --- | --- | --- | --- | --- | --- | --- | --- | --- | --- |
| whole | whole | −322.7344 | −297.5785 | −0.399 | C–O 1.16, C–O 1.16 | C–H 2.89, O–H 3.01 | 1.87 | 0.19 | yes |
| whole | whole | −322.7329 | −297.5785 | −0.397 | C–O 1.16, C–O 1.16 | O–Rb 2.99, C–H 3.35 | 2.59 | 0.18 | yes |
| whole | whole | −322.7292 | −297.5785 | −0.394 | C–O 1.16, C–O 1.16 | O–Rb 3.03, C–H 3.45 | 2.37 | 0.18 | yes |
| whole | whole | −322.7026 | −297.5785 | −0.367 | C–O 1.16, C–O 1.16 | O–Rb 3.69, C–Sn 4.09 | 2.20 | 0.19 | yes |
| whole | whole | −322.6884 | −297.5785 | −0.353 | C–O 1.16, C–O 1.17 | O–Rb 3.24, C–Rb 4.22 | 3.01 | 0.18 | yes |
| whole | whole | −322.6840 | −297.5785 | −0.348 | C–O 1.16, C–O 1.17 | O–Rb 3.23, C–Rb 4.25 | 3.09 | 0.13 | yes |
| whole | whole | −322.6840 | −297.5785 | −0.348 | C–O 1.16, C–O 1.17 | O–Rb 3.22, C–Rb 4.28 | 3.95 | 0.14 | yes |
| whole | whole | −322.6680 | −297.5785 | −0.332 | C–O 1.16, C–O 1.17 | O–Rb 3.31, C–Rb 4.37 | 3.62 | 0.19 | yes |
| whole | whole | −322.6607 | −297.5785 | −0.325 | C–O 1.16, C–O 1.17 | O–Rb 3.23, C–Rb 4.31 | 3.73 | 0.17 | yes |
| whole | whole | −322.6467 | −297.5785 | −0.311 | C–O 1.16, C–O 1.16 | O–Rb 3.11, C–Sn 3.68 | 2.43 | 0.16 | yes |
| whole | whole | −322.6125 | −297.5785 | −0.277 | C–O 1.16, C–O 1.16 | O–Rb 3.26, C–Sn 3.66 | 2.43 | 0.20 | yes |
| whole | whole | −322.6090 | −297.5785 | −0.273 | C–O 1.16, C–O 1.16 | O–H 3.09, C–Sn 3.63 | 2.15 | 0.26 | yes |
| whole | whole | −322.5566 | −297.5785 | −0.221 | C–O 1.16, C–O 1.16 | O–Rb 3.19, C–Rb 4.04 | 1.80 | 0.23 | yes |
| whole | whole | −322.5319 | −297.5785 | −0.196 | C–O 1.16, C–O 1.16 | O–H 3.23, C–H 3.44 | 2.48 | 0.10 | yes |

### CO

| Started | Ended | Energy (eV) | E_slab (eV) | Adsorption energy (eV) | Its bonds (Å) | Closest contacts (Å) | Height (Å) | Face's largest move (Å) | Counts |
| --- | --- | --- | --- | --- | --- | --- | --- | --- | --- |
| whole | whole | −313.7879 | −297.5785 | −0.170 | O–C 1.13 | C–H 3.23, O–H 3.84 | 2.26 | 0.15 | yes |
| whole | whole | −313.7811 | −297.5785 | −0.163 | O–C 1.14 | C–Rb 3.14, O–Rb 3.80 | 0.85 | 0.18 | yes |
| whole | whole | −313.7783 | −297.5785 | −0.160 | O–C 1.13 | C–H 3.02, O–H 3.55 | 2.23 | 0.10 | yes |
| whole | whole | −313.7603 | −297.5785 | −0.142 | O–C 1.13 | C–Rb 3.37, O–Sn 4.16 | 2.20 | 0.18 | yes |
| whole | whole | −313.7300 | −297.5785 | −0.112 | O–C 1.12 | C–Rb 3.23, O–Rb 4.36 | 3.15 | 0.12 | yes |
| whole | whole | −313.7255 | −297.5785 | −0.107 | O–C 1.13 | O–Rb 3.60, C–Sn 4.00 | 2.44 | 0.15 | yes |
| whole | whole | −313.7139 | −297.5785 | −0.096 | O–C 1.14 | O–Rb 3.78, C–Sn 3.80 | 0.98 | 0.17 | yes |
| whole | whole | −313.7091 | −297.5785 | −0.091 | O–C 1.13 | O–H 3.43, C–H 3.60 | 2.51 | 0.24 | yes |
| whole | whole | −313.6975 | −297.5785 | −0.079 | O–C 1.13 | O–H 3.16, C–H 3.30 | 1.95 | 0.16 | yes |
| whole | whole | −313.6924 | −297.5785 | −0.074 | O–C 1.13 | C–Sn 4.08, O–Rb 4.19 | 2.79 | 0.16 | yes |
| whole | whole | −313.6844 | −297.5785 | −0.066 | O–C 1.13 | C–Rb 3.28, O–Sn 4.04 | 2.47 | 0.17 | yes |
| whole | whole | −313.6493 | −297.5785 | −0.031 | O–C 1.13 | C–H 3.39, O–H 3.99 | 2.71 | 0.19 | yes |
| whole | whole | −313.6467 | −297.5785 | −0.029 | O–C 1.13 | C–Sn 3.93, O–Rb 4.18 | 2.34 | 0.13 | yes |
| whole | whole | −313.6157 | −297.5785 | 0.002 | O–C 1.13 | O–H 3.85, C–Sn 3.87 | 2.52 | 0.11 | yes |

### NH₃

| Started | Ended | Energy (eV) | E_slab (eV) | Adsorption energy (eV) | Its bonds (Å) | Closest contacts (Å) | Height (Å) | Face's largest move (Å) | Counts |
| --- | --- | --- | --- | --- | --- | --- | --- | --- | --- |
| whole | whole | −318.7938 | −297.5785 | −0.438 | N–H 1.01, N–H 1.01, N–H 1.02 | H–H 2.31, N–H 2.95 | 1.72 | 0.12 | yes |
| whole | whole | −318.7880 | −297.5785 | −0.433 | N–H 1.01, N–H 1.01, N–H 1.02 | H–H 2.42, N–Rb 3.01 | 1.95 | 0.19 | yes |
| whole | whole | −318.7813 | −297.5785 | −0.426 | N–H 1.01, N–H 1.01, N–H 1.02 | H–H 2.74, N–Rb 3.01 | 2.00 | 0.18 | yes |
| whole | whole | −318.7673 | −297.5785 | −0.412 | N–H 1.01, N–H 1.01, N–H 1.02 | H–H 2.52, N–Rb 3.02 | 2.22 | 0.21 | yes, though still falling |
| whole | whole | −318.7658 | −297.5785 | −0.411 | N–H 1.01, N–H 1.01, N–H 1.02 | N–Rb 3.03, H–Rb 3.27 | 2.22 | 0.22 | yes |
| whole | whole | −318.7582 | −297.5785 | −0.403 | N–H 1.01, N–H 1.01, N–H 1.01 | N–Rb 3.08, H–Rb 3.36 | 2.67 | 0.13 | yes |
| whole | whole | −318.7521 | −297.5785 | −0.397 | N–H 1.01, N–H 1.02, N–H 1.02 | H–H 2.60, N–Rb 3.22 | 0.37 | 0.36 | yes |
| whole | whole | −318.7316 | −297.5785 | −0.376 | N–H 1.01, N–H 1.01, N–H 1.02 | H–H 2.67, N–Rb 3.04 | 2.27 | 0.16 | yes |
| whole | whole | −318.7143 | −297.5785 | −0.359 | N–H 1.01, N–H 1.01, N–H 1.02 | N–Rb 3.05, H–Sn 3.12 | 1.65 | 0.36 | yes |
| whole | whole | −318.6967 | −297.5785 | −0.341 | N–H 1.01, N–H 1.01, N–H 1.01 | N–Rb 3.04, H–H 3.21 | 2.70 | 0.22 | yes |
| whole | whole | −318.6765 | −297.5785 | −0.321 | N–H 1.01, N–H 1.01, N–H 1.02 | N–Rb 3.03, H–Rb 3.13 | 1.21 | 0.26 | yes |
| whole | whole | −318.6699 | −297.5785 | −0.315 | N–H 1.01, N–H 1.01, N–H 1.01 | N–Rb 3.06, H–Rb 3.37 | 2.67 | 0.19 | yes |
| whole | whole | −318.4846 | −297.5785 | −0.129 | N–H 1.01, N–H 1.01, N–H 1.01 | H–H 2.07, N–H 3.02 | 1.52 | 0.16 | yes |
| whole | whole | −318.4110 | −297.5785 | −0.056 | N–H 1.01, N–H 1.01, N–H 1.01 | H–Rb 3.17, N–Rb 3.47 | 2.76 | 0.09 | yes |

For the most strongly bound try, H₂O, split, E = −313.8090 − (−297.5785) − (−15.3019) = −0.929 eV. The whole search took 6 minutes on a machine with 60 CPU cores.

## Result

| Molecule | PET-MAD (eV) | Closest contacts (Å) |
| --- | --- | --- |
| H₂O, split | −0.93 or lower | H–H 0.75, O–Rb 2.64 |
| H₂O | −0.64 | H–Sn 2.78, O–Rb 2.97 |
| NH₃ | −0.44 | H–H 2.31, N–H 2.95 |
| CO₂ | −0.40 | C–H 2.89, O–H 3.01 |
| CO | −0.17 | C–H 3.23, O–H 3.84 |

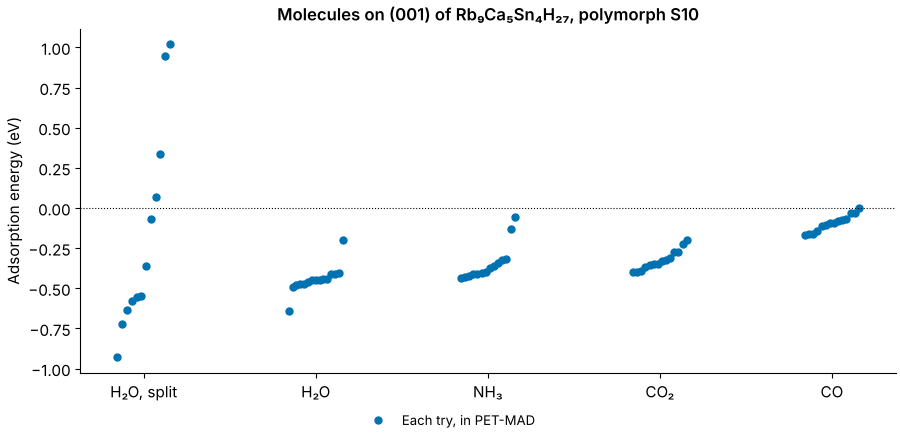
The adsorption energy at the end of each try that counts. Below zero the molecule is bound.

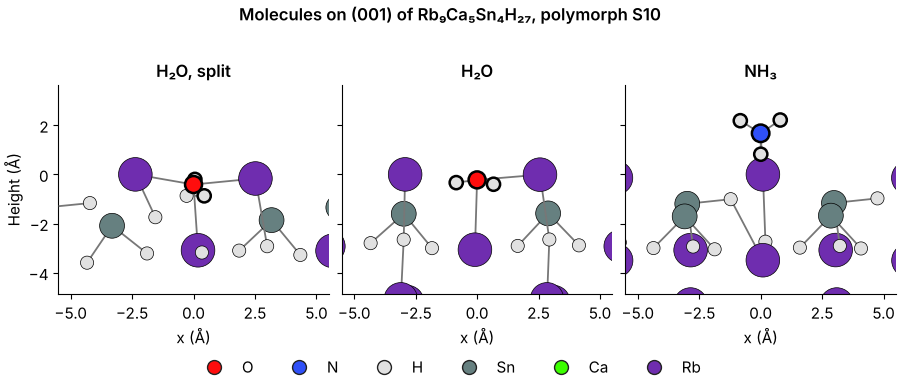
The geometries of the most strongly bound molecules in PET-MAD, seen along y, with a slice of the slab 7.2 Å deep. The molecule's atoms have heavy outlines and are drawn in front, and heights are from the face's outermost atom, which can lie outside the slice.

## Limits

These are static energies at 0 K for one molecule in each cell, with no zero-point energy or entropy. No barrier to splitting was calculated, and a search from random starts can miss the lowest site. Molecules with a spin, such as O₂, were left out, as PET-MAD has none. CO₂ was only started straight, and its lowest try stayed nearly so. Bent and bonded to the face, it might bind far more strongly. The lowest try of H₂O, split hadn't finished relaxing, so its energy is an upper bound in PET-MAD. Under H₂O, split, an atom of the face moves 2.5 Å. No try has a value in DFT, so these have no error bar.

## Warnings and later runs

These are from the report's output for this calculation, and apply here too.

PET-MAD usually overbinds CO₂. On other faces, DFT bound it more weakly in 95% of 257 checks, by a median of 0.15 eV, or 28%.
